# Polymorphs under pressure: Th4Sc2Pd2O13, polymorph F3

DFT here is VASP in r²SCAN+rVV10.

The nominal charges in Th4Sc2Pd2O13 are Th +4, Sc +3, Pd +2 and O -2.

## The polymorphs of Th4Sc2Pd2O13 under pressure

Pressure favours the denser polymorph, since its free energy rises at a rate equal to its volume. All are counted from F3, which has the lowest free energy at 300 K among those calculated in DFT, though it need not have the lowest static energy. To first order, one that lies ΔF above it and differs in volume by ΔV overtakes it at P = −ΔF/ΔV, where one GPa times one Å³ is 6.2415 meV. The static energy ΔE gives a second estimate, without vibrations or the orderings' entropy.

No new runs are needed for this. A static energy is that of the polymorph's lowest state, as it was relaxed for the ranking in r²SCAN+rVV10, with no spin–orbit coupling, and a volume is the mean over its states by their shares at 300 K. The free energies are those of the polymorphs' ranking, which adds the learned potential's harmonic vibrations and the orderings' entropy to DFT's energies. A relaxation settles a volume only roughly, so a ΔV within a chosen 0.5%, here 0.067 Å³/atom, is taken to leave the crossing unresolved.

| polymorph | volume (Å³/atom) | ΔV (Å³/atom) | ΔF at 300 K (meV/atom) | static ΔE (meV/atom) | crossing at 300 K (GPa) | static crossing (GPa) |
| --- | --- | --- | --- | --- | --- | --- |
| F3 | 13.326 | 0.000 | 0.00 | 0.00 | — | — |
| F1 | 13.366 | +0.040 | +1.16 | +1.53 | unresolved | unresolved |
| F2 | 13.376 | +0.050 | +4.67 | +5.80 | unresolved | unresolved |
| S3 | 13.791 | +0.465 | +6.12 | +6.90 | none | none |
| S8 | 13.799 | +0.473 | +19.04 | +19.90 | none | none |
| S12 | 13.870 | +0.544 | +20.15 | +22.05 | none | none |
| S92 | 14.326 | +1.000 | +46.20 | +50.08 | none | none |

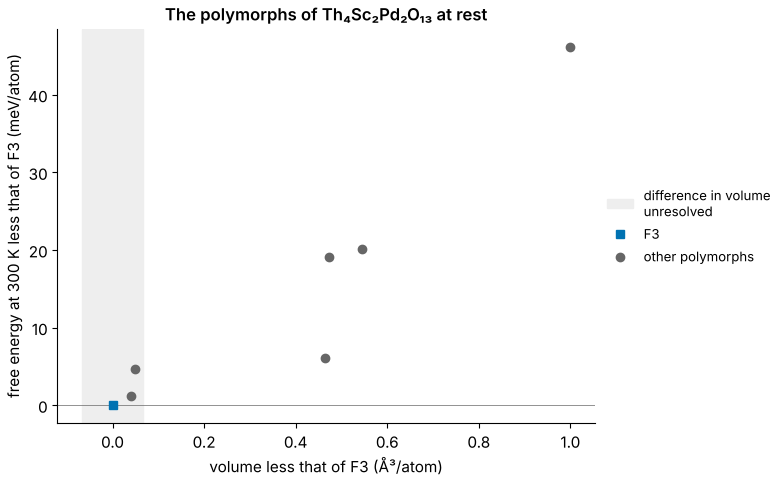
Each polymorph's free energy at 300 K against its static volume, both counted from those of F3. Pressure favours the points to the left.

First order neglects that two polymorphs may compress differently, so it holds only at a pressure that is small beside the bulk modulus. That of F3 is 166.8 GPa, and the order is followed to a fifth of it, 33.4 GPa. No polymorph that is more than 0.5% denser overtakes F3 at 300 K up to 33.4 GPa. Allowing for a volume that is up to 0.067 Å³/atom smaller than calculated, F1 might overtake F3 below 33.4 GPa.

### How far to trust it

The thermal terms are the learned potential's and harmonic, which is poor for a polymorph with soft modes, and nothing here measures their error. The volumes are static ones at rest, so thermal expansion is left out. Only polymorphs that were calculated in DFT are compared, so a denser one that is high at rest would be missed, and so would decomposition into other compounds.
